# Inelastic neutron scattering: Na8Li7Ga7Cu8Br30, polymorph S4

The nominal charges in Na8Li7Ga7Cu8Br30 are Na +1, Li +1, Ga +1, Cu +1 and Br -1.

The phonons here are calculated in the learned interatomic potential that was used for the structure search.

A neutron that creates a phonon loses that phonon's energy, so the scattering at each momentum transfer Q maps the spectrum. For one mode of angular frequency ω and eigenvector e, the strength is |Σ b·exp(−Q·U·Q/2)·(Q·e)/√m|²·(n + 1)·ħ/(2ω). Σ runs over the primitive cell's N atoms, b is the natural element's coherent scattering length in pymatgen's table, U the atom's mean square displacement, m its mass and n the mode's occupation. The dynamical matrix is taken at Q with the atoms' positions in its phases, so e already holds the phase factor through which the atoms interfere. S(Q, E) is the sum of the strengths in an energy bin, averaged over the directions of Q, and divided by N and by the bin's width. Modes under 0.1 THz are left out.

## Polymorph S4

The phonons are the learned potential's, from a supercell of 1800 atoms. In each of 40 shells of Q, 0.25 1/Å thick, 100 vectors were drawn at random. The table gives S(Q, E) in thousandths of fm² per meV and atom, averaged over ranges of Q in 1/Å. Empty rows are skipped. Below the optical modes the scattering comes from few of the vectors, and is the least sure. Warming fills the low modes, but its thermal factor also weakens every one-phonon line, so the warm spectrum can lie under the cold one at high energies.

| Energy (meV) | 20 K, Q 0 to 2 | 20 K, Q 2 to 4 | 20 K, Q 4 to 6 | 20 K, Q 6 to 8 | 20 K, Q 8 to 10 | 300 K, Q 2 to 10 |
| --- | --- | --- | --- | --- | --- | --- |
| 0.0 to 1.2 | 0.6 | 12.1 | 35.6 | 81.5 | 133.0 | 219.2 |
| 1.2 to 2.4 | 8.3 | 75.5 | 181.7 | 280.0 | 436.7 | 533.9 |
| 2.4 to 3.6 | 11.4 | 116.1 | 260.4 | 467.9 | 669.5 | 649.3 |
| 3.6 to 4.8 | 13.9 | 153.1 | 366.8 | 616.2 | 895.5 | 758.6 |
| 4.8 to 6.0 | 12.2 | 136.7 | 328.5 | 555.9 | 836.1 | 623.1 |
| 6.0 to 7.2 | 11.6 | 120.9 | 305.5 | 513.6 | 740.6 | 512.4 |
| 7.2 to 8.4 | 10.5 | 95.7 | 240.0 | 420.0 | 606.6 | 375.3 |
| 8.4 to 9.6 | 9.6 | 82.8 | 203.5 | 354.0 | 523.5 | 297.4 |
| 9.6 to 10.8 | 7.8 | 62.5 | 159.4 | 278.3 | 411.2 | 214.5 |
| 10.8 to 12.0 | 6.5 | 45.1 | 115.6 | 203.3 | 296.0 | 143.2 |
| 12.0 to 13.2 | 6.4 | 39.6 | 103.0 | 181.5 | 262.3 | 116.5 |
| 13.2 to 14.4 | 5.6 | 33.6 | 86.1 | 153.2 | 216.9 | 90.2 |
| 14.4 to 15.6 | 4.5 | 25.1 | 62.3 | 110.5 | 152.8 | 59.6 |
| 15.6 to 16.8 | 4.5 | 23.5 | 58.1 | 103.1 | 147.2 | 53.3 |
| 16.8 to 18.0 | 3.9 | 19.8 | 50.3 | 88.5 | 124.7 | 45.4 |
| 18.0 to 19.2 | 3.5 | 18.2 | 45.2 | 78.5 | 111.8 | 38.3 |
| 19.2 to 20.4 | 2.5 | 12.8 | 34.1 | 59.6 | 81.4 | 27.6 |
| 20.4 to 21.6 | 3.0 | 13.2 | 34.8 | 63.3 | 86.4 | 27.8 |
| 21.6 to 22.8 | 3.1 | 13.9 | 37.2 | 65.8 | 88.8 | 26.7 |
| 22.8 to 24.0 | 2.8 | 12.4 | 32.0 | 55.7 | 73.6 | 23.4 |
| 24.0 to 25.2 | 2.7 | 11.8 | 30.7 | 54.1 | 72.0 | 20.1 |
| 25.2 to 26.4 | 0.7 | 3.8 | 9.2 | 15.3 | 20.5 | 5.7 |
| 26.4 to 27.6 | 1.3 | 5.4 | 14.4 | 25.2 | 34.9 | 9.7 |
| 27.6 to 28.8 | 1.2 | 5.0 | 13.8 | 25.1 | 36.3 | 8.7 |
| 28.8 to 30.0 | 0.5 | 3.6 | 7.8 | 12.4 | 15.0 | 4.3 |
| 30.0 to 31.2 | 1.0 | 3.9 | 10.7 | 18.9 | 22.9 | 7.2 |
| 31.2 to 32.3 | 0.3 | 2.0 | 4.5 | 6.2 | 7.4 | 2.0 |
| 32.3 to 33.5 | 0.2 | 1.3 | 2.6 | 4.2 | 4.7 | 1.2 |
| 33.5 to 34.7 | 0.3 | 1.7 | 3.9 | 5.6 | 6.5 | 1.7 |
| 34.7 to 35.9 | 0.1 | 0.5 | 1.1 | 1.6 | 2.1 | 0.5 |
| 35.9 to 37.1 | 0.2 | 2.0 | 4.3 | 6.3 | 7.3 | 1.7 |
| 37.1 to 38.3 | 0.2 | 1.1 | 2.6 | 3.7 | 4.2 | 1.1 |
| 38.3 to 39.5 | 0.0 | 0.2 | 0.6 | 0.7 | 1.0 | 0.2 |
| 39.5 to 40.7 | 0.0 | 0.0 | 0.1 | 0.2 | 0.2 | 0.0 |
| 45.5 to 46.7 | 0.1 | 1.0 | 2.0 | 2.8 | 3.0 | 0.7 |

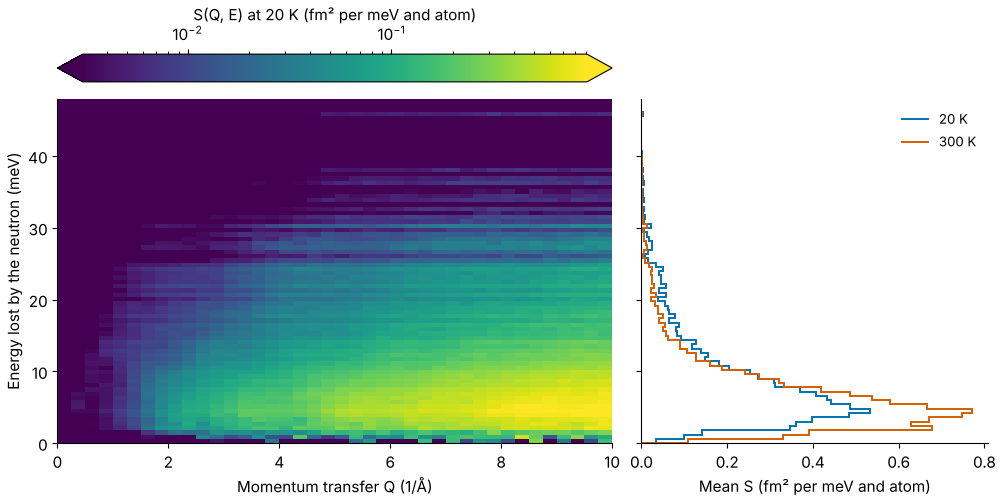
The coherent one-phonon scattering by a powder of S4 at 20 K (left, on a logarithmic scale), and its mean over Q from 2 to 10 1/Å at two temperatures (right). The speckle comes from sampling 100 vectors in each shell of Q.

These are the peaks of the mean spectrum at 20 K. A peak is a bin, 0.60 meV wide, that stands over three combined standard errors above the dip between it and any higher one. The search starts after the first bin that lies wholly above 0.1 THz, and at most the ten highest are listed.

| Energy (meV) | THz | S (fm² per meV and atom) | Standard error of S over ten batches of directions |
| --- | --- | --- | --- |
| 4.5 | 1.09 | 0.5322 | ±0.0080 |
| 12.3 | 2.97 | 0.1547 | ±0.0017 |
| 14.1 | 3.40 | 0.1265 | ±0.0010 |
| 16.5 | 3.98 | 0.0865 | ±0.0008 |
| 17.7 | 4.27 | 0.0784 | ±0.0014 |
| 20.7 | 5.00 | 0.0573 | ±0.0008 |
| 21.9 | 5.29 | 0.0576 | ±0.0008 |
| 24.3 | 5.87 | 0.0499 | ±0.0004 |
| 27.3 | 6.59 | 0.0254 | ±0.0005 |
| 30.3 | 7.32 | 0.0218 | ±0.0005 |

## Limits

As a test, six supercells were drawn from the harmonic phonons' own distribution of displacements, with zero-point motion. This is the rms force that the harmonic constants miss in them, as a share of the whole, at the first of 100, 300 and 600 K where it passes 40%. The test's supercell is smaller than the phonons', and has harmonic constants of its own. A large share need not shift an element's mean frequency much.

| T (K) | All atoms of S4 | Li | Na | Cu | Ga | Br |
| --- | --- | --- | --- | --- | --- | --- |
| 100 | 41% | 66% | 27% | 35% | 27% | 39% |

The bars cover the sampling alone. Incoherent scattering, absorption, scattering by several phonons and the modes' widths are left out, as is which Q and E an instrument can reach. For these phonons DFT's structure of S4 was relaxed afresh in the learned potential, which changed it by 0.9% in volume and up to 0.37 Å in an atom's place. The phonons are those of the result, which can differ from the search's structure too. In S4 41% of the rms force at 100 K isn't harmonic, so its values at that temperature and above are rough. No separate long-range electric term is added to the phonons, so the splitting of longitudinal from transverse optical modes is missing at Γ and rough near it.
